# Adsorption of small molecules: Ca2Hf3Se8S24, polymorph S2

The nominal charges in Ca2Hf3Se8S24 are Ca +2, Hf +4, Se +4 and S -2.

## Set-up

The slabs are cut from polymorph S2, as DFT relaxed it. Its indices are those of the surface energies.

The adsorption energy is E = E_both − E_slab − E_molecule, which is negative where the molecule binds. It bears on how the crystal takes to air, and on its use as a sensor or a catalyst.

The face is (001), on its best cut. It is the upper side of the (001) slab, whose other side differs and isn't searched. It is in a slab of 37 atoms whose surface cell is 8.12 by 8.67 Å at 74.5°, with one molecule in it. The sites are searched in PET-MAD, an open machine-learned potential trained on r²SCAN, with the D3 dispersion correction added. In each try the molecule is turned at random, lowered at a random place until it touches, and relaxed together with 12 of the slab's atoms. Those over 4 Å under the top are held. Water is also started split, as OH and H. A molecule counts as split if its own bonds have changed. After each try the molecule is taken away and the face relaxed again. If that lies over 0.05 eV under the clean face, the molecule has also set off a change of the face, and E_slab is the changed face's energy. A try doesn't count if it gains over 6 eV, if it only swaps an H with the slab, or if the molecule or a piece of it ends over 4.5 Å from the slab.

## The search

PET-MAD returned −190.7329 eV for the clean slab, and the following for the molecules alone.

| Molecule | Energy (eV) | Bonds (Å) |
| --- | --- | --- |
| H₂O | −15.3019 | O–H 0.96, O–H 0.96 |
| CO₂ | −24.7570 | C–O 1.16, C–O 1.16 |
| CO | −16.0395 | O–C 1.13 |
| NH₃ | −20.7768 | N–H 1.01, N–H 1.01, N–H 1.01 |

### H₂O

The contacts are the shortest distance from each of the molecule's elements to the slab, and name the molecule's atom first. The height is its mean above the face's outermost atom.

| Started | Ended | Energy (eV) | E_slab (eV) | Adsorption energy (eV) | Its bonds (Å) | Closest contacts (Å) | Height (Å) | Face's largest move (Å) | Counts |
| --- | --- | --- | --- | --- | --- | --- | --- | --- | --- |
| whole | whole | −206.3349 | −190.7329 | −0.300 | O–H 0.96, O–H 0.96 | H–S 2.70, O–S 3.12 | 0.16 | 0.13 | yes |
| whole | whole | −206.3218 | −190.7329 | −0.287 | O–H 0.96, O–H 0.96 | H–S 2.63, O–S 3.19 | 0.33 | 0.11 | yes |
| whole | whole | −206.3127 | −190.7329 | −0.278 | O–H 0.96, O–H 0.96 | H–S 2.63, O–S 3.15 | 0.12 | 0.09 | yes |
| whole | whole | −206.3042 | −190.7329 | −0.269 | O–H 0.96, O–H 0.96 | H–S 2.81, O–S 3.23 | 1.13 | 0.12 | yes |
| whole | whole | −206.3032 | −190.7329 | −0.268 | O–H 0.96, O–H 0.96 | H–S 2.86, O–S 3.25 | 1.12 | 0.17 | yes |
| split | whole | −206.2840 | −190.7329 | −0.249 | O–H 0.96, O–H 0.96 | H–S 2.70, O–S 3.36 | 0.12 | 0.08 | yes |
| whole | whole | −206.2474 | −190.7329 | −0.213 | O–H 0.96, O–H 0.96 | H–S 2.98, O–S 3.17 | 0.34 | 0.09 | yes |
| whole | whole | −206.2429 | −190.7329 | −0.208 | O–H 0.96, O–H 0.96 | H–S 2.76, O–S 3.23 | 0.42 | 0.05 | yes |
| whole | whole | −206.2401 | −190.7329 | −0.205 | O–H 0.96, O–H 0.96 | H–S 2.70, O–S 3.41 | 1.93 | 0.03 | yes |
| whole | whole | −206.2179 | −190.7329 | −0.183 | O–H 0.96, O–H 0.96 | H–S 2.62, O–S 3.53 | 1.82 | 0.06 | yes |
| whole | whole | −206.2161 | −190.7329 | −0.181 | O–H 0.96, O–H 0.96 | H–S 2.79, O–S 3.46 | 0.10 | 0.06 | yes |
| whole | whole | −206.1888 | −190.7329 | −0.154 | O–H 0.96, O–H 0.96 | H–S 2.79, O–S 3.38 | 2.57 | 0.08 | yes |
| whole | whole | −206.1786 | −190.7329 | −0.144 | O–H 0.96, O–H 0.96 | H–S 2.70, O–Se 3.56 | 2.95 | 0.04 | yes |
| whole | whole | −206.1514 | −190.7329 | −0.117 | O–H 0.96, O–H 0.96 | H–Se 3.12, O–Se 3.66 | 3.27 | 0.08 | yes |
| whole | whole | −206.1502 | −190.7329 | −0.115 | O–H 0.96, O–H 0.96 | H–S 2.96, O–S 3.69 | 2.69 | 0.07 | yes |
| split | split | −205.2333 | −190.7329 | 0.802 | O–H 0.98 | H–S 1.35, O–S 1.66 | 0.82 | 1.27 | yes |
| split | split | −205.2046 | −190.7329 | 0.830 | O–H 0.97 | H–S 1.35, O–S 1.67 | −0.75 | 1.00 | yes |
| split | split | −205.0784 | −190.7329 | 0.956 | O–H 0.97 | H–S 1.34, O–Se 1.80 | 0.73 | 3.28 | yes |
| split | split | −205.0728 | −190.7329 | 0.962 | O–H 0.97 | H–S 1.35, O–S 1.65 | 0.28 | 1.47 | yes |
| split | split | −204.9889 | −190.7329 | 1.046 | O–H 0.96 | H–S 1.36, O–Hf 1.98 | −1.63 | 1.20 | yes |
| split | split | −204.9657 | −190.7329 | 1.069 | O–H 1.00 | H–Se 1.58, O–S 1.63 | −0.23 | 0.79 | yes |
| split | split | −204.8554 | −190.7329 | 1.179 | O–H 0.99 | H–S 1.35, O–S 1.62 | −1.29 | 0.82 | yes |
| split | split | −204.7444 | −190.7329 | 1.290 | O–H 0.98 | H–S 1.38, O–S 1.67 | −0.58 | 0.96 | yes |
| split | split | −204.3417 | −190.7329 | 1.693 | O–H 0.97 | H–S 1.38, O–S 1.66 | −0.19 | 0.97 | yes |
| split | split | −204.2511 | −190.7329 | 1.784 | O–H 0.97 | H–S 1.37, O–Se 1.81 | −0.76 | 1.45 | yes |
| split | split | −204.1532 | −190.7329 | 1.882 | O–H 0.97 | H–Se 1.47, O–Se 1.92 | 1.13 | 1.05 | yes |
| split | split | −204.0942 | −190.7329 | 1.941 | O–H 0.97 | O–Se 1.85, H–Se 1.93 | 0.56 | 0.79 | yes |
| split | split | −203.9383 | −190.7329 | 2.096 | O–H 0.98 | H–S 1.35, O–S 1.64 | −1.69 | 1.03 | yes |

### CO₂

| Started | Ended | Energy (eV) | E_slab (eV) | Adsorption energy (eV) | Its bonds (Å) | Closest contacts (Å) | Height (Å) | Face's largest move (Å) | Counts |
| --- | --- | --- | --- | --- | --- | --- | --- | --- | --- |
| whole | whole | −215.8668 | −190.7329 | −0.377 | C–O 1.16, C–O 1.16 | C–S 3.42, O–S 3.48 | 0.40 | 0.07 | yes |
| whole | whole | −215.8599 | −190.7329 | −0.370 | C–O 1.16, C–O 1.16 | O–S 3.30, C–S 4.02 | 1.10 | 0.07 | yes |
| whole | whole | −215.8425 | −190.7329 | −0.353 | C–O 1.16, C–O 1.16 | O–S 3.42, C–S 3.48 | 1.50 | 0.10 | yes |
| whole | whole | −215.8415 | −190.7329 | −0.352 | C–O 1.16, C–O 1.16 | C–S 3.57, O–Se 3.62 | 2.88 | 0.03 | yes |
| whole | whole | −215.8413 | −190.7329 | −0.351 | C–O 1.16, C–O 1.16 | O–S 3.53, C–S 3.62 | 1.79 | 0.12 | yes |
| whole | whole | −215.8178 | −190.7329 | −0.328 | C–O 1.16, C–O 1.16 | O–S 3.37, C–S 3.50 | 2.06 | 0.13 | yes |
| whole | whole | −215.8142 | −190.7329 | −0.324 | C–O 1.16, C–O 1.16 | O–S 3.26, C–S 3.97 | 1.05 | 0.11 | yes |
| whole | whole | −215.8050 | −190.7329 | −0.315 | C–O 1.16, C–O 1.16 | C–Se 3.48, O–Se 3.60 | 3.40 | 0.11 | yes |
| whole | whole | −215.8022 | −190.7329 | −0.312 | C–O 1.16, C–O 1.16 | C–S 3.52, O–S 3.66 | 2.46 | 0.15 | yes |
| whole | whole | −215.8012 | −190.7329 | −0.311 | C–O 1.16, C–O 1.16 | O–S 3.58, C–Se 3.76 | 3.48 | 0.08 | yes |
| whole | whole | −215.7958 | −190.7329 | −0.306 | C–O 1.16, C–O 1.16 | O–Se 3.49, C–Se 3.64 | 2.03 | 0.09 | yes |
| whole | whole | −215.7953 | −190.7329 | −0.305 | C–O 1.16, C–O 1.16 | C–S 3.51, O–S 3.56 | 2.93 | 0.09 | yes |
| whole | whole | −215.7861 | −190.7329 | −0.296 | C–O 1.16, C–O 1.16 | C–Se 3.48, O–Se 3.52 | 3.08 | 0.07 | yes |
| whole | whole | −215.7749 | −190.7329 | −0.285 | C–O 1.16, C–O 1.16 | O–Se 3.72, C–Se 3.91 | 2.57 | 0.05 | yes |

### CO

| Started | Ended | Energy (eV) | E_slab (eV) | Adsorption energy (eV) | Its bonds (Å) | Closest contacts (Å) | Height (Å) | Face's largest move (Å) | Counts |
| --- | --- | --- | --- | --- | --- | --- | --- | --- | --- |
| whole | whole | −206.9163 | −190.7329 | −0.144 | O–C 1.12 | O–S 3.45, C–Se 3.94 | 0.83 | 0.06 | yes |
| whole | whole | −206.9159 | −190.7329 | −0.144 | O–C 1.12 | O–S 3.46, C–S 3.60 | 0.63 | 0.04 | yes |
| whole | whole | −206.9104 | −190.7329 | −0.138 | O–C 1.12 | C–S 3.68, O–Se 3.72 | 0.80 | 0.09 | yes |
| whole | whole | −206.9042 | −190.7329 | −0.132 | O–C 1.13 | C–S 3.64, O–S 3.83 | 1.81 | 0.06 | yes |
| whole | whole | −206.9000 | −190.7329 | −0.128 | O–C 1.13 | C–S 3.48, O–S 3.88 | 2.81 | 0.06 | yes |
| whole | whole | −206.8803 | −190.7329 | −0.108 | O–C 1.13 | O–Se 3.61, C–S 3.71 | 2.14 | 0.10 | yes |
| whole | whole | −206.8756 | −190.7329 | −0.103 | O–C 1.12 | C–S 3.45, O–S 3.83 | 2.25 | 0.10 | yes |
| whole | whole | −206.8737 | −190.7329 | −0.101 | O–C 1.13 | C–S 3.39, O–S 3.73 | 1.47 | 0.14 | yes |
| whole | whole | −206.8638 | −190.7329 | −0.092 | O–C 1.13 | C–Se 3.50, O–S 3.65 | 3.14 | 0.04 | yes |
| whole | whole | −206.8487 | −190.7329 | −0.076 | O–C 1.13 | C–Se 3.78, O–Se 4.04 | 2.09 | 0.10 | yes |
| whole | whole | −206.8415 | −190.7329 | −0.069 | O–C 1.13 | C–S 3.66, O–S 3.83 | 2.72 | 0.10 | yes |
| whole | whole | −206.8410 | −190.7329 | −0.069 | O–C 1.13 | O–Se 3.93, C–Se 4.25 | 4.02 | 0.09 | yes |
| whole | whole | −206.8393 | −190.7329 | −0.067 | O–C 1.13 | O–Se 3.87, C–Se 4.00 | 3.50 | 0.09 | yes |
| whole | whole | −206.8269 | −190.7329 | −0.055 | O–C 1.13 | C–S 3.43, O–S 3.55 | 2.73 | 0.16 | yes |

### NH₃

| Started | Ended | Energy (eV) | E_slab (eV) | Adsorption energy (eV) | Its bonds (Å) | Closest contacts (Å) | Height (Å) | Face's largest move (Å) | Counts |
| --- | --- | --- | --- | --- | --- | --- | --- | --- | --- |
| whole | whole | −211.8813 | −190.7329 | −0.372 | N–H 1.01, N–H 1.01, N–H 1.01 | N–Se 2.99, H–S 3.15 | 1.08 | 0.15 | yes |
| whole | whole | −211.8764 | −190.7329 | −0.367 | N–H 1.01, N–H 1.01, N–H 1.01 | N–Se 3.01, H–S 3.27 | 1.17 | 0.12 | yes |
| whole | whole | −211.8611 | −190.7329 | −0.351 | N–H 1.01, N–H 1.01, N–H 1.01 | H–S 3.06, N–S 3.12 | 0.32 | 0.11 | yes |
| whole | whole | −211.8571 | −190.7329 | −0.347 | N–H 1.01, N–H 1.01, N–H 1.01 | H–S 3.02, N–Se 3.12 | 1.31 | 0.14 | yes |
| whole | whole | −211.8277 | −190.7329 | −0.318 | N–H 1.01, N–H 1.01, N–H 1.01 | H–S 2.79, N–Se 3.27 | 0.56 | 0.07 | yes |
| whole | whole | −211.7876 | −190.7329 | −0.278 | N–H 1.01, N–H 1.01, N–H 1.01 | H–S 2.93, N–Se 3.22 | 0.59 | 0.14 | yes |
| whole | whole | −211.7844 | −190.7329 | −0.275 | N–H 1.01, N–H 1.01, N–H 1.01 | N–Se 3.16, H–S 3.21 | 0.56 | 0.10 | yes |
| whole | whole | −211.7827 | −190.7329 | −0.273 | N–H 1.01, N–H 1.01, N–H 1.01 | H–S 2.89, N–S 3.17 | 0.54 | 0.09 | yes |
| whole | whole | −211.7454 | −190.7329 | −0.236 | N–H 1.01, N–H 1.01, N–H 1.01 | H–S 3.06, N–S 3.37 | 0.67 | 0.10 | yes |
| whole | whole | −211.6736 | −190.7329 | −0.164 | N–H 1.01, N–H 1.01, N–H 1.01 | H–S 3.03, N–S 3.83 | 2.78 | 0.09 | yes |
| whole | whole | −211.6377 | −190.7329 | −0.128 | N–H 1.01, N–H 1.01, N–H 1.01 | H–S 3.11, N–S 3.77 | 2.83 | 0.07 | yes |
| whole | whole | −211.6238 | −190.7329 | −0.114 | N–H 1.01, N–H 1.01, N–H 1.01 | H–Se 3.08, N–Se 3.71 | 3.18 | 0.06 | yes |
| whole | whole | −211.6142 | −190.7329 | −0.105 | N–H 1.01, N–H 1.01, N–H 1.01 | H–Se 3.29, N–Se 3.94 | 3.62 | 0.05 | yes |
| whole | whole | −211.6133 | −190.7329 | −0.104 | N–H 1.01, N–H 1.01, N–H 1.01 | H–Se 3.13, N–Se 4.00 | 3.76 | 0.11 | yes |

For the most strongly bound try, CO₂, E = −215.8668 − (−190.7329) − (−24.7570) = −0.377 eV. The whole search took 5 minutes on a machine with 60 CPU cores.

## The check in DFT

These lowest tries are run as they are in r²SCAN+rVV10, with a dipole correction, a 600 eV cutoff and a 3×3×1 mesh. Forces remain, since DFT relaxes nothing here and the held atoms never moved. For the clean slab VASP printed:

```
       N       E                     dE             d eps       ncg     rms          rms(c)
DAV:   1    -0.488466804821E+03   -0.48847E+03   -0.91014E+00  1688   0.908E+00    0.565E+01
DAV:   2    -0.488442080522E+03    0.24724E-01   -0.49625E-01  2656   0.387E+00    0.442E+01
DAV:   3    -0.488491317077E+03   -0.49237E-01   -0.63839E-01  2224   0.262E+00    0.290E+01
DAV:   4    -0.488424661420E+03    0.66656E-01   -0.25037E-01  2048   0.183E+00    0.215E+00
DAV:   5    -0.488429590099E+03   -0.49287E-02   -0.85080E-02  2288   0.637E-01    0.250E+00
DAV:   6    -0.488429181871E+03    0.40823E-03   -0.55084E-03  2216   0.256E-01    0.905E-01
DAV:   7    -0.488429303553E+03   -0.12168E-03   -0.16577E-03  2472   0.118E-01    0.229E-01
DAV:   8    -0.488429384173E+03   -0.80620E-04   -0.15170E-04  1792   0.395E-02    0.194E-01
DAV:   9    -0.488429428244E+03   -0.44071E-04   -0.16011E-05  1152   0.220E-02    0.105E-01
DAV:  10    -0.488429494063E+03   -0.65819E-04   -0.27144E-05  1368   0.236E-02    0.494E-02
DAV:  11    -0.488429508649E+03   -0.14586E-04   -0.13481E-05  1040   0.273E-02
   1 F= -.48842951E+03 E0= -.48842951E+03  d E =-.439104E-34

  FREE ENERGIE OF THE ION-ELECTRON SYSTEM (eV)
  ---------------------------------------------------
  free  energy   TOTEN  =      -488.42950865 eV

  energy  without entropy=     -488.42950865  energy(sigma->0) =     -488.42950865

 dipolmoment           0.000000      0.000000     -0.142340 electrons x Angstroem
```

With CO₂:

```
       N       E                     dE             d eps       ncg     rms          rms(c)
DAV:   1    -0.513943934254E+03   -0.51394E+03   -0.97180E+00  1856   0.103E+01    0.553E+01
DAV:   2    -0.513901120382E+03    0.42814E-01   -0.62844E-01  2656   0.377E+00    0.445E+01
DAV:   3    -0.514036890766E+03   -0.13577E+00   -0.12362E+00  2304   0.357E+00    0.361E+01
DAV:   4    -0.513870737851E+03    0.16615E+00   -0.54356E-01  2208   0.283E+00    0.234E+00
DAV:   5    -0.513881630077E+03   -0.10892E-01   -0.18096E-01  2408   0.961E-01    0.308E+00
DAV:   6    -0.513881945981E+03   -0.31590E-03   -0.12871E-02  2488   0.477E-01    0.106E+00
DAV:   7    -0.513882324038E+03   -0.37806E-03   -0.25964E-03  2544   0.144E-01    0.306E-01
DAV:   8    -0.513882206057E+03    0.11798E-03   -0.33354E-04  2296   0.708E-02    0.410E-01
DAV:   9    -0.513882136816E+03    0.69241E-04   -0.29254E-04  1992   0.426E-02    0.285E-01
DAV:  10    -0.513882149201E+03   -0.12385E-04   -0.15830E-04  1768   0.444E-02
   1 F= -.51388215E+03 E0= -.51388215E+03  d E =-.519284E-35

  FREE ENERGIE OF THE ION-ELECTRON SYSTEM (eV)
  ---------------------------------------------------
  free  energy   TOTEN  =      -513.88214920 eV

  energy  without entropy=     -513.88214920  energy(sigma->0) =     -513.88214920

 dipolmoment           0.000000      0.000000     -0.158564 electrons x Angstroem

 POSITION                                       TOTAL-FORCE (eV/Angst)
 -----------------------------------------------------------------------------------
      8.81522      3.48314     21.20284         0.004456     -0.002857     -0.091429
      7.84696      2.84784     21.25913        -0.147709     -0.114001      0.043287
      1.66844      4.11506     21.14402         0.152001      0.104051      0.007979
      2.00045      4.58552      8.48543        -0.005337     -0.017982      0.040979
      7.11875      4.87040     10.15062         0.024309     -0.008489     -0.013272
      5.63399      3.65095     10.82089         0.014681     -0.003589      0.097968
      3.42080      1.48898     11.13542         0.037322      0.009247     -0.021810
      1.28567      3.50575     12.56166        -0.008188      0.018172     -0.036434
      8.54763      6.46086     12.71421         0.001376     -0.042418      0.043963
      6.49672      6.80317     12.87126         0.027170     -0.007147      0.039023
      6.40871      1.76333     13.29758        -0.016668      0.018699      0.032692
      4.46216      4.18015     14.09551        -0.018994     -0.008569      0.033543
      7.52890      0.94903     14.88927        -0.031689      0.010227      0.020654
      4.09078      6.07716     14.89846         0.076289     -0.000350      0.031765
      7.56964      4.40339     15.40558        -0.032450     -0.009824      0.078461
      3.91803      1.04711     15.75077        -0.090784     -0.137238      0.078526
      2.41161      5.73911     16.05412        -0.166805     -0.019321     -0.097111
      1.45703      0.47136     17.44036         0.172443     -0.013439      0.079669
      6.82278      7.07886     17.87320        -0.040184     -0.082881     -0.028102
      4.98900      3.52592     18.00439        -0.053417      0.160924      0.025440
      6.37628      1.97963     18.05633         0.098191     -0.036513      0.046102
      2.89347      5.90767     18.10753         0.131946      0.015681      0.082506
      1.67537      2.38994     18.11681         0.015885      0.049057      0.119002
      2.35205      7.77168     18.67385        -0.093959     -0.071198     -0.048595
      7.35707      6.27399     19.70742        -0.073220      0.051122      0.021832
      5.63645      6.24373     20.70664         0.095327     -0.117327     -0.040529
      4.76653      1.14081     20.70952        -0.089299      0.064191      0.168574
      1.78861      2.80986     15.17144        -0.004010      0.011945     -0.152850
      7.89115      7.16853     15.28309        -0.010443     -0.005311     -0.080993
      2.30248      8.18531      7.74121        -0.026922      0.016710      0.082642
      1.98075      1.12607      7.88309         0.026204     -0.091376      0.059357
      8.52110      3.24924      9.19008         0.058385     -0.009268      0.091123
      3.26398      0.02019      9.56258        -0.059889      0.081464     -0.140432
      9.83455      7.69433      9.92330        -0.014508      0.074747     -0.082467
      2.96318      5.66850     10.12757        -0.012042     -0.033387     -0.029276
      1.62886      1.29532     12.44652        -0.078577      0.004789      0.091780
      2.82319      0.20860     20.80328         0.097426      0.146429     -0.165106
      7.01814      4.34350     12.81754         0.016854     -0.011369     -0.234472
      5.86454      2.65423     15.67959         0.024313     -0.027769     -0.060224
      3.91356      1.17491     18.37105         0.000519      0.034167     -0.093765
 -----------------------------------------------------------------------------------
    total drift:                               -0.065791     -0.053508     -0.025861
```

For CO₂ alone:

```
  FREE ENERGIE OF THE ION-ELECTRON SYSTEM (eV)
  ---------------------------------------------------
  free  energy   TOTEN  =       -25.19075556 eV

  energy  without entropy=      -25.19075556  energy(sigma->0) =      -25.19075556
```

So E = −513.8821 − (−488.4295) − (−25.1908) = −0.262 eV, against PET-MAD's −0.377. The largest force on the molecule's atoms is 0.19 eV/Å.

With NH₃:

```
       N       E                     dE             d eps       ncg     rms          rms(c)
DAV:   1    -0.509055930320E+03   -0.50906E+03   -0.96573E+00  1832   0.959E+00    0.546E+01
DAV:   2    -0.508984268111E+03    0.71662E-01   -0.80846E-01  2640   0.399E+00    0.446E+01
DAV:   3    -0.509288524757E+03   -0.30426E+00   -0.22775E+00  2336   0.484E+00    0.423E+01
DAV:   4    -0.508916555491E+03    0.37197E+00   -0.10109E+00  2160   0.391E+00    0.464E+00
DAV:   5    -0.508947769329E+03   -0.31214E-01   -0.40156E-01  2368   0.130E+00    0.428E+00
DAV:   6    -0.508948741474E+03   -0.97214E-03   -0.22716E-02  2608   0.600E-01    0.194E+00
DAV:   7    -0.508950723107E+03   -0.19816E-02   -0.76246E-03  2344   0.208E-01    0.440E-01
DAV:   8    -0.508949876871E+03    0.84624E-03   -0.92231E-04  2408   0.114E-01    0.104E+00
DAV:   9    -0.508948863227E+03    0.10136E-02   -0.16436E-03  2176   0.916E-02    0.600E-01
DAV:  10    -0.508948629030E+03    0.23420E-03   -0.91486E-04  2448   0.748E-02    0.302E-01
DAV:  11    -0.508948569658E+03    0.59372E-04   -0.10237E-04  1568   0.372E-02    0.110E-01
DAV:  12    -0.508948575181E+03   -0.55231E-05   -0.16141E-04  1808   0.386E-02
   1 F= -.50894858E+03 E0= -.50894858E+03  d E =-.285949E-29

  FREE ENERGIE OF THE ION-ELECTRON SYSTEM (eV)
  ---------------------------------------------------
  free  energy   TOTEN  =      -508.94857518 eV

  energy  without entropy=     -508.94857518  energy(sigma->0) =     -508.94857518

 dipolmoment           0.000000      0.000000     -0.378940 electrons x Angstroem

 POSITION                                       TOTAL-FORCE (eV/Angst)
 -----------------------------------------------------------------------------------
      2.95420      6.88344     22.78665        -0.000028     -0.020991      0.112632
     10.16534      7.69778     21.70782        -0.070885      0.035138     -0.032789
      2.41699      6.13589     21.44660        -0.043755     -0.070683     -0.055361
      2.78639      7.01114     21.79690         0.092418      0.016964      0.020743
      2.00045      4.58552      8.48543        -0.005570     -0.018338      0.040619
      7.11875      4.87040     10.15062         0.024684     -0.007449     -0.013617
      5.63399      3.65095     10.82089         0.014793     -0.005063      0.098971
      3.42080      1.48898     11.13542         0.037044      0.008893     -0.022140
      1.28567      3.50575     12.56166        -0.007116      0.015819     -0.034437
      8.54763      6.46086     12.71421         0.000351     -0.041263      0.046060
      6.49672      6.80317     12.87126         0.027376     -0.006271      0.041380
      6.40871      1.76333     13.29758        -0.025635      0.013381      0.039279
      4.46216      4.18015     14.09551        -0.004658     -0.013958      0.028825
      7.52890      0.94903     14.88927        -0.038352      0.018310      0.015473
      4.09078      6.07716     14.89846         0.052255     -0.008441      0.008682
      7.56964      4.40339     15.40558        -0.027353      0.007571      0.067099
      3.91803      1.04711     15.75077        -0.015942     -0.091414      0.153056
      2.41161      5.73911     16.05412        -0.090174     -0.064014     -0.129354
      1.46860      0.54497     17.41811         0.156591     -0.028702      0.096574
      6.83455      7.10396     17.90250        -0.058671     -0.061757     -0.021451
      4.97081      3.56240     17.98652        -0.037812      0.129346      0.012664
      6.37495      2.03272     18.06723         0.084818     -0.049892      0.038644
      2.90115      5.97444     18.10170         0.077859      0.096295      0.057127
      1.69219      2.44637     18.14122         0.001811      0.016546      0.063081
      2.30493      7.84433     18.57018        -0.089467     -0.081725     -0.025256
      7.37673      6.29412     19.74034        -0.062079      0.097664      0.042300
      5.65916      6.29244     20.75081         0.050083     -0.129712     -0.106907
      4.77827      1.17749     20.69974        -0.001078      0.072788      0.167877
      1.78861      2.80986     15.17144        -0.008746      0.009397     -0.127905
      7.89115      7.16853     15.28309        -0.032715     -0.008180     -0.020858
      2.30248      8.18531      7.74121        -0.027396      0.016422      0.081877
      1.98075      1.12607      7.88309         0.025626     -0.091366      0.058871
      8.52110      3.24924      9.19008         0.058134     -0.009377      0.090694
      3.26398      0.02019      9.56258        -0.060091      0.080801     -0.140817
      9.83455      7.69433      9.92330        -0.014802      0.074287     -0.082801
      2.96318      5.66850     10.12757        -0.012657     -0.033756     -0.029948
      1.62886      1.29532     12.44652        -0.077155      0.003070      0.092385
      2.82884      0.24080     20.85900         0.067851      0.132572     -0.122143
      7.01814      4.34350     12.81754         0.012283     -0.014604     -0.234036
      5.86454      2.65423     15.67959        -0.024130      0.020978     -0.109124
      3.91398      1.20627     18.38323         0.052289     -0.009287     -0.165968
 -----------------------------------------------------------------------------------
    total drift:                               -0.052724     -0.039986     -0.021192
```

For NH₃ alone:

```
  FREE ENERGIE OF THE ION-ELECTRON SYSTEM (eV)
  ---------------------------------------------------
  free  energy   TOTEN  =       -20.19720939 eV

  energy  without entropy=      -20.19720939  energy(sigma->0) =      -20.19720939
```

So E = −508.9486 − (−488.4295) − (−20.1972) = −0.322 eV, against PET-MAD's −0.372. The largest force on the molecule's atoms is 0.11 eV/Å.

With H₂O:

```
       N       E                     dE             d eps       ncg     rms          rms(c)
DAV:   1    -0.503872357812E+03   -0.50387E+03   -0.94160E+00  1744   0.952E+00    0.564E+01
DAV:   2    -0.503836476191E+03    0.35882E-01   -0.63566E-01  2608   0.404E+00    0.444E+01
DAV:   3    -0.503943941832E+03   -0.10747E+00   -0.11600E+00  2408   0.384E+00    0.307E+01
DAV:   4    -0.503804592074E+03    0.13935E+00   -0.49394E-01  2200   0.276E+00    0.276E+00
DAV:   5    -0.503815626485E+03   -0.11034E-01   -0.16695E-01  2456   0.956E-01    0.248E+00
DAV:   6    -0.503814968759E+03    0.65773E-03   -0.10179E-02  2360   0.414E-01    0.759E-01
DAV:   7    -0.503815289502E+03   -0.32074E-03   -0.28143E-03  2472   0.147E-01    0.169E-01
DAV:   8    -0.503815292520E+03   -0.30182E-05   -0.24708E-04  2040   0.709E-02
   1 F= -.50381529E+03 E0= -.50381529E+03  d E =-.379430E-37

  FREE ENERGIE OF THE ION-ELECTRON SYSTEM (eV)
  ---------------------------------------------------
  free  energy   TOTEN  =      -503.81529252 eV

  energy  without entropy=     -503.81529252  energy(sigma->0) =     -503.81529252

 dipolmoment           0.000000      0.000000     -0.174724 electrons x Angstroem

 POSITION                                       TOTAL-FORCE (eV/Angst)
 -----------------------------------------------------------------------------------
      1.97118      4.01180     21.08314        -0.054445     -0.047174      0.030158
      3.44046      3.65065     20.90759         0.028888     -0.070861      0.006689
      2.82348      4.38966     20.85356         0.028913      0.124928     -0.039090
      2.00045      4.58552      8.48543        -0.003938     -0.018129      0.041206
      7.11875      4.87040     10.15062         0.026073     -0.007197     -0.012109
      5.63399      3.65095     10.82089         0.015084     -0.004170      0.099883
      3.42080      1.48898     11.13542         0.039300      0.010275     -0.021010
      1.28567      3.50575     12.56166        -0.007172      0.017191     -0.029876
      8.54763      6.46086     12.71421         0.003184     -0.042269      0.043338
      6.49672      6.80317     12.87126         0.027979     -0.011497      0.041277
      6.40871      1.76333     13.29758        -0.018401      0.020849      0.037048
      4.46216      4.18015     14.09551        -0.012245     -0.020697      0.031066
      7.52890      0.94903     14.88927        -0.036352      0.015353      0.016267
      4.09078      6.07716     14.89846         0.117646      0.022040      0.022065
      7.56964      4.40339     15.40558        -0.047459     -0.030225      0.093507
      3.91803      1.04711     15.75077        -0.102747     -0.137408      0.067511
      2.41161      5.73911     16.05412        -0.186085     -0.027995     -0.113116
      1.45642      0.45658     17.44168         0.173362     -0.023754      0.071139
      6.85066      7.05980     17.89058        -0.039415     -0.095730      0.000616
      4.98686      3.50551     18.00945        -0.032664      0.186371      0.044524
      6.37322      1.95426     18.05932         0.070455     -0.032899      0.047524
      2.88229      5.87033     18.10545         0.120796     -0.007783      0.064184
      1.67543      2.36403     18.15885         0.027230      0.029586      0.073661
      2.37127      7.74195     18.68019        -0.112210     -0.045784     -0.052021
      7.47705      6.31535     19.72221        -0.128093      0.082455      0.006251
      5.77528      6.23392     20.76314         0.110119     -0.104675     -0.051579
      4.66175      1.24239     20.75383        -0.049061      0.058718      0.122107
      1.78861      2.80986     15.17144        -0.003680      0.011937     -0.117125
      7.89115      7.16853     15.28309        -0.004944     -0.009161     -0.076849
      2.30248      8.18531      7.74121        -0.026036      0.016917      0.082872
      1.98075      1.12607      7.88309         0.027284     -0.091453      0.059798
      8.52110      3.24924      9.19008         0.059515     -0.009344      0.091553
      3.26398      0.02019      9.56258        -0.059209      0.080879     -0.139862
      9.83455      7.69433      9.92330        -0.014389      0.074360     -0.081165
      2.96318      5.66850     10.12757        -0.011324     -0.033936     -0.028830
      1.62886      1.29532     12.44652        -0.077671      0.002713      0.093937
      2.79944      0.13514     20.78651         0.070886      0.132437     -0.165949
      7.01814      4.34350     12.81754         0.010216     -0.003954     -0.240158
      5.86454      2.65423     15.67959         0.062044     -0.044614     -0.030957
      3.90855      1.15274     18.36470         0.008564      0.033704     -0.088488
 -----------------------------------------------------------------------------------
    total drift:                               -0.096223     -0.051289     -0.034149
```

For H₂O alone:

```
  FREE ENERGIE OF THE ION-ELECTRON SYSTEM (eV)
  ---------------------------------------------------
  free  energy   TOTEN  =       -15.06444121 eV

  energy  without entropy=      -15.06444121  energy(sigma->0) =      -15.06444121
```

So E = −503.8153 − (−488.4295) − (−15.0644) = −0.321 eV, against PET-MAD's −0.300. The largest force on the molecule's atoms is 0.13 eV/Å.

## Result

| Molecule | PET-MAD (eV) | DFT at that geometry, where checked (eV) | Closest contacts (Å) |
| --- | --- | --- | --- |
| CO₂ | −0.38 | −0.26 | C–S 3.42, O–S 3.48 |
| NH₃ | −0.37 | −0.32 | N–Se 2.99, H–S 3.15 |
| H₂O | −0.30 | −0.32 | H–S 2.70, O–S 3.12 |
| CO | −0.14 |  | O–S 3.45, C–Se 3.94 |
| H₂O, split | 0.80 |  | H–S 1.35, O–S 1.66 |

DFT differs from PET-MAD by +0.12, +0.05 and −0.02 eV. The largest in size, 0.12 eV, is taken as PET-MAD's error bar for the molecules that were checked.

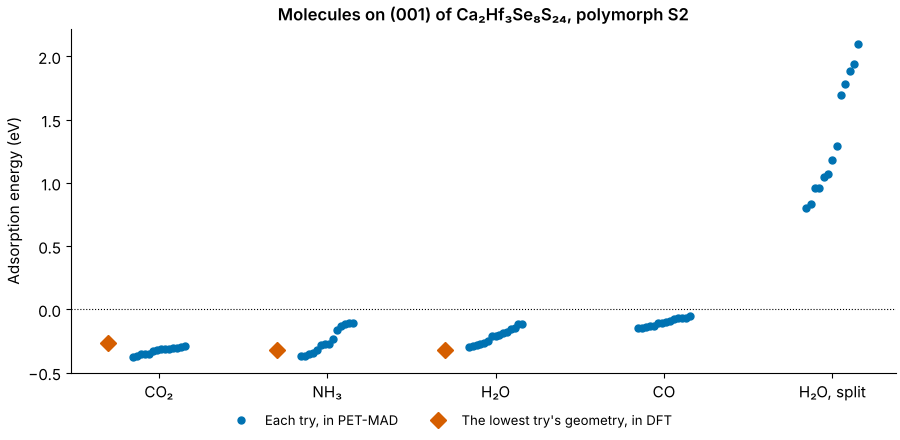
The adsorption energy at the end of each try that counts. Below zero the molecule is bound.

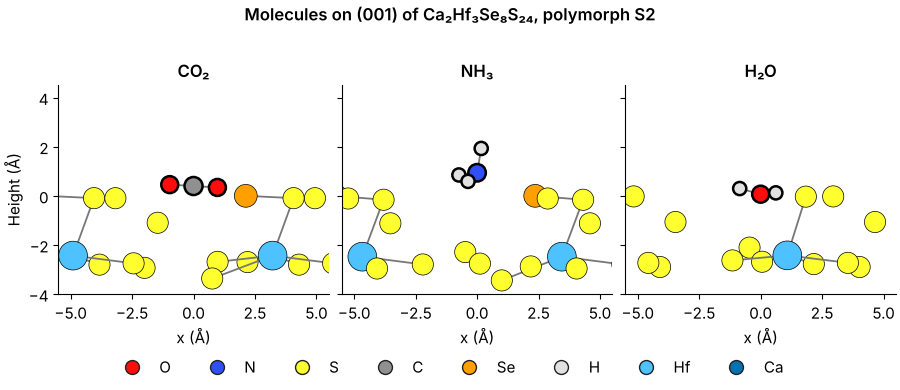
The geometries of the most strongly bound molecules in PET-MAD, seen along y, with a slice of the slab 7.2 Å deep. The molecule's atoms have heavy outlines and are drawn in front, and heights are from the face's outermost atom, which can lie outside the slice.

## Limits

These are static energies at 0 K for one molecule in each cell, with no zero-point energy or entropy. No barrier to splitting was calculated, and a search from random starts can miss the lowest site. Molecules with a spin, such as O₂, were left out, as PET-MAD has none. CO₂ was only started straight, and its lowest try stayed nearly so. Bent and bonded to the face, it might bind far more strongly. Under H₂O, split, an atom of the face moves 1.3 Å. Spin–orbit coupling is left out, though it is strong in Hf.
